# Phonon polaritons: Na5SbO, polymorph S1

The nominal charges in Na5SbO are Na +1, Sb -3 and O -2.

The modes are from r²SCAN+rVV10, and the response to a field from r²SCAN, in our DFT code.

Light and a polar vibration of the same frequency mix into a phonon polariton. Its wave vector is k = 2πν√ε(ν), where ε(ν) is ε∞ plus each mode's S/(ν₀² − ν²). The strengths S follow from the Born charges and the modes, and are printed in the log of the infrared spectrum.

With ε∞ of 6.163, 5.496 and 5.761 along x, y and z, and without damping, these give the following. A dash marks a negative permittivity, at which no wave travels.

| cm⁻¹ | ε xx | ε yy | ε zz | k/2π along x, y, z's fields (cm⁻¹) |
| --- | --- | --- | --- | --- |
| 5.4 | 13.83 | 10.03 | 12.79 | 20 17 19 |
| 10.4 | 13.88 | 10.06 | 12.84 | 39 33 37 |
| 15.4 | 13.97 | 10.11 | 12.93 | 58 49 55 |
| 20.4 | 14.10 | 10.17 | 13.05 | 77 65 74 |
| 25.4 | 14.27 | 10.26 | 13.21 | 96 81 92 |
| 30.4 | 14.50 | 10.38 | 13.43 | 116 98 111 |
| 35.4 | 14.78 | 10.55 | 13.72 | 136 115 131 |
| 40.4 | 15.14 | 10.78 | 14.12 | 157 133 152 |
| 45.4 | 15.59 | 11.13 | 14.75 | 179 151 174 |
| 50.4 | 16.17 | 11.71 | 16.83 | 203 172 207 |
| 55.4 | 16.92 | 12.95 | 13.97 | 228 199 207 |
| 60.4 | 17.92 | 18.95 | 15.59 | 256 263 238 |
| 65.4 | 19.30 | 2.66 | 16.91 | 287 107 269 |
| 70.4 | 21.37 | 8.05 | 18.64 | 325 200 304 |
| 75.4 | 25.04 | 9.43 | 21.27 | 377 232 348 |
| 80.4 | 28.41 | 10.31 | 25.96 | 429 258 410 |
| 85.4 | 43.52 | 11.17 | 37.02 | 563 285 520 |
| 90.4 | -49.62 | 12.30 | 100.79 | – 317 908 |
| 95.4 | -1202.52 | 14.45 | -48.13 | – 363 – |
| 100.4 | -31.17 | 24.95 | -7.92 | – 501 – |
| 105.4 | -11.48 | 4.37 | 7.44 | – 220 288 |
| 110.4 | -4.21 | 13.07 | -56.44 | – 399 – |
| 115.4 | -0.02 | -4911.65 | -6.54 | – – – |
| 120.4 | 4.18 | 3.36 | -0.97 | 246 221 – |
| 125.4 | -3.53 | 7.56 | 2.67 | – 345 205 |
| 130.4 | 2.57 | 10.00 | -1.52 | 209 412 – |
| 135.4 | 4.43 | 12.88 | 2.29 | 285 486 205 |
| 140.4 | 5.92 | 19.44 | 3.50 | 342 619 263 |
| 145.4 | 7.70 | 28.69 | 4.31 | 403 779 302 |
| 150.4 | 11.28 | -26.58 | 4.94 | 505 – 334 |
| 155.4 | 87.38 | -3.69 | 5.47 | 1453 – 364 |
| 160.4 | -1.44 | 0.94 | 5.95 | – 156 391 |
| 165.4 | 2.81 | 3.10 | 6.39 | 277 291 418 |
| 170.4 | 4.40 | 4.48 | 6.84 | 357 361 446 |
| 175.4 | 5.36 | 5.56 | 7.36 | 406 413 476 |
| 180.4 | 6.09 | 6.60 | 8.22 | 445 463 517 |
| 185.4 | 6.74 | 7.87 | -6.90 | 481 520 – |
| 190.4 | 7.38 | 10.06 | 7.26 | 517 604 513 |
| 195.4 | 8.10 | 17.47 | 8.18 | 556 817 559 |
| 200.4 | 9.07 | -22.19 | 8.98 | 604 – 601 |
| 205.4 | 10.75 | -0.31 | 10.04 | 674 – 651 |
| 210.4 | 16.14 | 2.16 | 12.25 | 845 309 736 |
| 215.4 | -16.97 | 3.53 | 4.31 | – 405 447 |
| 220.4 | 2.90 | 4.31 | 13.69 | 375 458 816 |
| 225.4 | 5.57 | 4.85 | 34.20 | 532 496 1318 |
| 230.4 | 6.94 | 5.25 | -9.05 | 607 528 – |
| 235.4 | 7.36 | 5.58 | 3.36 | 639 556 431 |
| 240.4 | 8.69 | 5.86 | -10.33 | 709 582 – |
| 245.4 | 9.82 | 6.12 | 2.72 | 769 607 405 |
| 250.4 | 11.36 | 6.35 | 4.54 | 844 631 534 |
| 255.4 | 14.19 | 6.58 | 5.59 | 962 655 604 |
| 260.4 | 25.06 | 6.79 | 6.41 | 1303 679 659 |
| 265.4 | -10.23 | 7.01 | 7.19 | – 703 711 |
| 270.4 | 5.11 | 7.23 | 8.10 | 611 727 769 |
| 275.4 | 9.47 | 7.46 | 9.85 | 848 752 865 |
| 280.4 | 13.69 | 7.71 | 3.20 | 1038 779 501 |
| 285.4 | 21.35 | 7.97 | 8.47 | 1319 806 831 |
| 290.4 | 53.67 | 8.26 | 10.35 | 2127 835 934 |
| 295.4 | -59.91 | 8.59 | 12.91 | – 866 1062 |
| 300.4 | -15.06 | 8.96 | 18.82 | – 899 1303 |
| 305.4 | -6.86 | 9.39 | 69.24 | – 936 2541 |
| 310.4 | -3.33 | 9.91 | -13.84 | – 977 – |
| 315.4 | -1.34 | 10.54 | -1.60 | – 1024 – |
| 320.4 | -0.04 | 11.33 | 2.04 | – 1079 458 |
| 325.4 | 0.90 | 12.37 | 4.02 | 309 1144 653 |
| 330.4 | 1.62 | 13.79 | 5.48 | 421 1227 773 |
| 335.4 | 2.21 | 15.88 | 6.81 | 499 1337 875 |
| 340.4 | 2.72 | 19.27 | 8.27 | 562 1494 979 |
| 345.4 | 3.20 | 25.73 | 10.20 | 618 1752 1103 |
| 350.4 | 3.72 | 43.06 | 13.29 | 676 2299 1277 |
| 355.4 | 4.40 | 246.61 | 19.95 | 745 5581 1587 |
| 360.4 | 5.78 | -49.84 | 49.94 | 866 – 2547 |
| 365.4 | 21.24 | -19.45 | -53.01 | 1684 – – |
| 370.4 | 0.06 | -10.65 | -13.61 | 92 – – |
| 375.4 | 2.14 | -6.45 | -6.31 | 549 – – |
| 380.4 | 2.84 | -3.99 | -3.18 | 641 – – |
| 385.4 | 3.23 | -2.38 | -1.43 | 692 – – |
| 390.4 | 3.49 | -1.23 | -0.29 | 730 – – |
| 395.4 | 3.69 | -0.38 | 0.51 | 760 – 282 |
| 400.4 | 3.86 | 0.28 | 1.11 | 787 213 422 |
| 405.4 | 4.00 | 0.81 | 1.58 | 810 365 509 |
| 410.4 | 4.12 | 1.24 | 1.95 | 833 458 573 |
| 415.4 | 4.22 | 1.60 | 2.26 | 853 526 625 |
| 420.4 | 4.31 | 1.91 | 2.52 | 873 581 668 |
| 425.4 | 4.40 | 2.17 | 2.75 | 892 627 705 |
| 430.4 | 4.47 | 2.40 | 2.94 | 910 667 738 |
| 435.4 | 4.54 | 2.60 | 3.11 | 928 702 768 |
| 440.4 | 4.61 | 2.77 | 3.26 | 945 733 795 |
| 445.4 | 4.67 | 2.93 | 3.40 | 962 762 821 |
| 450.4 | 4.72 | 3.07 | 3.52 | 979 789 845 |
| 455.4 | 4.77 | 3.20 | 3.63 | 995 814 867 |
| 460.4 | 4.82 | 3.31 | 3.72 | 1011 838 889 |
| 465.4 | 4.87 | 3.42 | 3.82 | 1027 860 909 |
| 470.4 | 4.91 | 3.51 | 3.90 | 1042 882 929 |
| 475.4 | 4.95 | 3.60 | 3.98 | 1058 902 948 |
| 480.4 | 4.99 | 3.68 | 4.05 | 1073 922 966 |
| 485.4 | 5.02 | 3.76 | 4.11 | 1088 941 984 |
| 490.4 | 5.06 | 3.82 | 4.17 | 1103 959 1002 |
| 495.4 | 5.09 | 3.89 | 4.23 | 1118 977 1019 |

Where some of the whole tensor's principal values are negative and others positive the crystal is hyperbolic, and guides light on cones. These are the ranges over which the number of negative values stays the same, leaving out those narrower than 3 cm⁻¹:

| From (cm⁻¹) | To (cm⁻¹) | Signs |
| --- | --- | --- |
| 95 | 102 | two negative |
| 104 | 109 | one principal value negative |
| 110 | 115 | two negative |
| 116 | 119 | two negative |
| 124 | 127 | one principal value negative |
| 148 | 156 | one principal value negative |
| 156 | 159 | two negative |
| 199 | 206 | one principal value negative |
| 215 | 218 | one principal value negative |
| 227 | 233 | one principal value negative |
| 263 | 267 | one principal value negative |
| 293 | 307 | one principal value negative |
| 307 | 317 | two negative |
| 317 | 321 | one principal value negative |
| 356 | 363 | one principal value negative |
| 366 | 370 | all three negative |
| 370 | 392 | two negative |
| 392 | 398 | one principal value negative |

A flat face binds a surface polariton near where ε rises through −1, and a small sphere resonates where it rises through −2. Taking each axis as if it were isotropic, and leaving out crossings that lie within 1 cm⁻¹ of a mode with strength along that axis:

| Axis | ε = −1 (cm⁻¹) | ε = −2 (cm⁻¹) |
| --- | --- | --- |
| x | 91, 114, 126, 161, 218, 267, 317, 369 | 91, 113, 126, 160, 217, 267, 313, 369 |
| y | 65, 104, 118, 158, 205, 392 | 64, 104, 118, 157, 204, 387 |
| z | 103, 120, 131, 233, 242, 316, 387 | 102, 119, 130, 232, 242, 315, 383 |

With a break of under 0.5 cm⁻¹ taken as none, the widest band in which ε is under −1 is 293.2–316.5 cm⁻¹ along x, 356.3–391.6 cm⁻¹ along y and 363.2–387.1 cm⁻¹ along z. Such a band can end within 1 cm⁻¹ of a mode, and so at a crossing that the table leaves out.

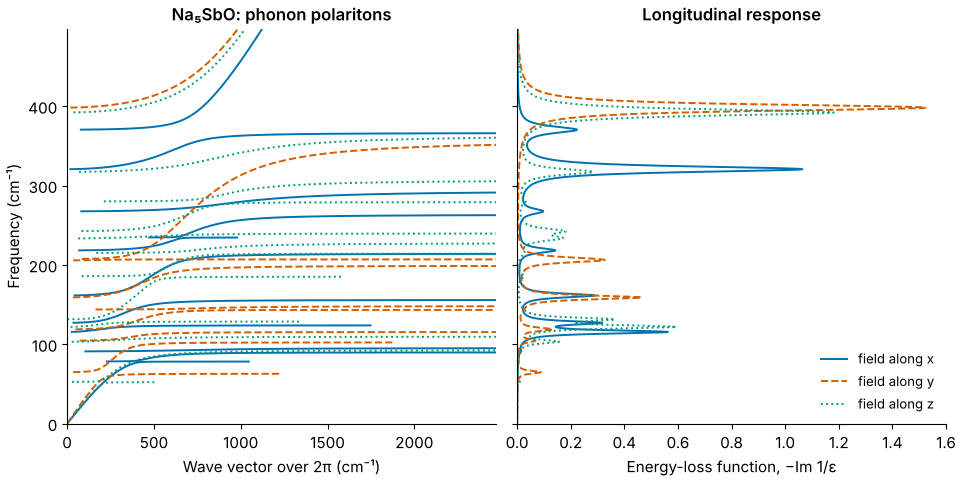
Left: the dispersion of light in polymorph S1 of Na5SbO, without damping, for a field along each Cartesian axis. No wave travels where a curve is missing. Right: the energy-loss function with the assumed widths, which peaks at the longitudinal frequencies.

The widest ranges over which it is hyperbolic without a break, on a grid with steps of 0.08 cm⁻¹, are 370–398, 293–321 and 148–161 cm⁻¹.
